# Adsorption of small molecules: Sn5PbCO4, polymorph S52

The nominal charges in Sn5PbCO4 are Sn +2, Pb +2, C -4 and O -2.

## Set-up

The slabs are cut from polymorph S52, as DFT relaxed it. Its indices are those of the surface energies.

The adsorption energy is E = E_both − E_slab − E_molecule, which is negative where the molecule binds. It bears on how the crystal takes to air, and on its use as a sensor or a catalyst.

The face is (001), on its best cut. It is the upper side of the (001) slab, whose other side differs and isn't searched. It is in a slab of 44 atoms whose surface cell is 7.48 by 9.04 Å at 89.0°, with one molecule in it. The sites are searched in PET-MAD, an open machine-learned potential trained on r²SCAN, with the D3 dispersion correction added. In each try the molecule is turned at random, lowered at a random place until it touches, and relaxed together with 12 of the slab's atoms. Those over 4 Å under the top are held. Water is also started split, as OH and H. A molecule counts as split if its own bonds have changed. After each try the molecule is taken away and the face relaxed again. If that lies over 0.05 eV under the clean face, the molecule has also set off a change of the face, and E_slab is the changed face's energy. A try doesn't count if it gains over 6 eV, if it only swaps an H with the slab, or if the molecule or a piece of it ends over 4.5 Å from the slab.

## The search

PET-MAD returned −266.9999 eV for the clean slab, and the following for the molecules alone.

| Molecule | Energy (eV) | Bonds (Å) |
| --- | --- | --- |
| H₂O | −15.3019 | O–H 0.96, O–H 0.96 |
| CO₂ | −24.7570 | C–O 1.16, C–O 1.16 |
| CO | −16.0395 | O–C 1.13 |
| NH₃ | −20.7768 | N–H 1.01, N–H 1.01, N–H 1.01 |

### H₂O

The contacts are the shortest distance from each of the molecule's elements to the slab, and name the molecule's atom first. The height is its mean above the face's outermost atom.

| Started | Ended | Energy (eV) | E_slab (eV) | Adsorption energy (eV) | Its bonds (Å) | Closest contacts (Å) | Height (Å) | Face's largest move (Å) | Counts |
| --- | --- | --- | --- | --- | --- | --- | --- | --- | --- |
| whole | whole | −282.4792 | −266.9999 | −0.177 | O–H 0.96, O–H 0.97 | O–Pb 2.97, H–Sn 2.98 | 2.10 | 0.16 | yes |
| whole | whole | −282.4602 | −266.9999 | −0.158 | O–H 0.96, O–H 0.97 | H–Sn 2.91, O–Pb 3.14 | 2.35 | 0.19 | yes |
| whole | whole | −282.4514 | −266.9999 | −0.150 | O–H 0.96, O–H 0.97 | H–Sn 3.16, O–Pb 3.20 | 2.31 | 0.14 | yes |
| whole | whole | −282.4466 | −266.9999 | −0.145 | O–H 0.96, O–H 0.97 | H–Sn 2.93, O–Pb 2.98 | 2.41 | 0.16 | yes |
| whole | whole | −282.4235 | −266.9999 | −0.122 | O–H 0.96, O–H 0.96 | H–Sn 3.36, O–Pb 3.42 | 2.46 | 0.07 | yes |
| whole | whole | −282.4080 | −266.9999 | −0.106 | O–H 0.96, O–H 0.96 | O–Pb 3.12, H–Pb 3.46 | 2.57 | 0.14 | yes |
| whole | whole | −282.3658 | −266.9999 | −0.064 | O–H 0.96, O–H 0.96 | O–Pb 3.21, H–Pb 3.53 | 3.18 | 0.09 | yes |
| whole | whole | −282.3549 | −266.9999 | −0.053 | O–H 0.96, O–H 0.97 | H–Sn 2.89, O–Sn 3.84 | 3.17 | 0.09 | yes |
| whole | whole | −282.3490 | −266.9999 | −0.047 | O–H 0.96, O–H 0.96 | O–Pb 3.24, H–Pb 3.65 | 3.49 | 0.10 | yes |
| whole | whole | −282.3195 | −266.9999 | −0.018 | O–H 0.96, O–H 0.96 | O–Sn 3.41, H–Sn 3.46 | 2.97 | 0.08 | yes |
| whole | whole | −282.3186 | −266.9999 | −0.017 | O–H 0.96, O–H 0.96 | H–Sn 3.22, O–Sn 3.68 | 2.73 | 0.09 | yes |
| whole | whole | −282.3179 | −266.9999 | −0.016 | O–H 0.96, O–H 0.96 | H–Sn 3.07, O–Sn 3.56 | 2.93 | 0.04 | yes |
| whole | whole | −282.3149 | −266.9999 | −0.013 | O–H 0.96, O–H 0.96 | H–Sn 3.12, O–Sn 4.05 | 3.71 | 0.09 | yes |
| whole | whole | −282.3053 | −266.9999 | −0.004 | O–H 0.96, O–H 0.96 | O–Sn 3.40, H–Pb 3.40 | 2.51 | 0.10 | yes |
| split | split | −281.5910 | −266.9999 | 0.711 | O–H 0.96 | H–Sn 1.74, O–Sn 2.19 | 1.40 | 1.19 | yes |
| split | split | −281.3905 | −266.9999 | 0.911 | O–H 0.97 | H–Sn 1.76, O–Sn 2.19 | 0.81 | 0.56 | yes |
| split | split | −281.3813 | −266.9999 | 0.920 | O–H 0.97 | H–Sn 1.75, O–Sn 2.17 | 0.97 | 0.47 | yes |
| split | split | −281.3532 | −266.9999 | 0.949 | O–H 0.96 | H–Sn 1.74, O–Sn 2.13 | 1.42 | 0.48 | yes |
| split | split | −281.3397 | −266.9999 | 0.962 | O–H 0.96 | H–Sn 1.90, O–Sn 2.14 | 0.90 | 0.76 | yes |
| split | split | −281.3390 | −266.9999 | 0.963 | O–H 0.96 | H–Sn 1.93, O–Sn 2.01 | 1.30 | 0.40 | yes |
| split | split | −281.2845 | −266.9999 | 1.017 | O–H 0.96 | H–Sn 1.73, O–Sn 2.01 | 1.61 | 0.58 | yes |
| split | split | −281.2294 | −266.9999 | 1.072 | O–H 0.97 | H–Sn 1.90, O–Sn 2.26 | 0.77 | 0.55 | yes |
| split | split | −281.1651 | −266.9999 | 1.137 | O–H 0.96 | H–Sn 1.88, O–Pb 2.38 | 0.78 | 0.82 | yes |
| split | split | −281.1323 | −266.9999 | 1.170 | O–H 0.97 | H–Sn 1.86, O–Sn 2.19 | 0.33 | 0.62 | yes |
| split | split | −281.0631 | −266.9999 | 1.239 | O–H 0.97 | H–Sn 1.73, O–Sn 2.17 | 0.84 | 0.50 | yes |
| split | split | −280.9916 | −266.9999 | 1.310 | O–H 0.96 | H–Sn 1.73, O–Pb 2.13 | 1.12 | 0.88 | yes |
| split | split | −280.9870 | −266.9999 | 1.315 | O–H 0.96 | H–Sn 1.93, O–Pb 2.14 | 0.60 | 0.92 | yes |
| split | split | −280.9651 | −266.9999 | 1.337 | O–H 0.96 | H–Sn 1.95, O–Sn 2.02 | 1.30 | 0.34 | yes |

### CO₂

| Started | Ended | Energy (eV) | E_slab (eV) | Adsorption energy (eV) | Its bonds (Å) | Closest contacts (Å) | Height (Å) | Face's largest move (Å) | Counts |
| --- | --- | --- | --- | --- | --- | --- | --- | --- | --- |
| whole | whole | −292.0403 | −266.9999 | −0.283 | C–O 1.16, C–O 1.16 | O–Pb 5.32, C–Pb 6.07 | 5.80 | 0.03 | no: it left the face |
| whole | whole | −292.0281 | −266.9999 | −0.271 | C–O 1.16, C–O 1.16 | O–Sn 4.89, C–Sn 5.36 | 5.30 | 0.04 | no: it left the face |
| whole | whole | −291.9704 | −266.9999 | −0.214 | C–O 1.16, C–O 1.16 | O–Sn 3.77, C–Sn 3.83 | 3.19 | 0.08 | yes |
| whole | whole | −291.9653 | −266.9999 | −0.208 | C–O 1.16, C–O 1.16 | C–Sn 4.05, O–Sn 4.08 | 3.69 | 0.06 | yes |
| whole | whole | −291.9634 | −266.9999 | −0.206 | C–O 1.16, C–O 1.16 | O–Sn 4.05, C–Sn 4.23 | 3.92 | 0.07 | yes |
| whole | whole | −291.9532 | −266.9999 | −0.196 | C–O 1.16, C–O 1.16 | C–Sn 3.74, O–Sn 3.79 | 3.30 | 0.07 | yes |
| whole | whole | −291.9490 | −266.9999 | −0.192 | C–O 1.16, C–O 1.16 | O–Sn 3.92, C–Sn 4.05 | 3.39 | 0.06 | yes |
| whole | whole | −291.9467 | −266.9999 | −0.190 | C–O 1.16, C–O 1.16 | O–Sn 3.82, C–Pb 3.83 | 2.77 | 0.08 | yes |
| whole | whole | −291.9437 | −266.9999 | −0.187 | C–O 1.16, C–O 1.16 | O–Pb 3.76, C–Sn 3.89 | 3.21 | 0.05 | yes |
| whole | whole | −291.9399 | −266.9999 | −0.183 | C–O 1.16, C–O 1.16 | O–Pb 3.72, C–Pb 3.97 | 2.98 | 0.06 | yes |
| whole | whole | −291.9255 | −266.9999 | −0.169 | C–O 1.16, C–O 1.16 | O–Pb 3.72, C–Pb 3.89 | 3.81 | 0.05 | yes |
| whole | whole | −291.9219 | −266.9999 | −0.165 | C–O 1.16, C–O 1.16 | C–Pb 3.75, O–Pb 3.89 | 2.91 | 0.07 | yes |
| whole | whole | −291.9205 | −266.9999 | −0.164 | C–O 1.16, C–O 1.16 | O–Pb 3.62, C–Pb 3.86 | 3.10 | 0.05 | yes |
| whole | whole | −291.9177 | −266.9999 | −0.161 | C–O 1.16, C–O 1.16 | O–Pb 3.84, C–Pb 4.14 | 3.71 | 0.07 | yes |

### CO

| Started | Ended | Energy (eV) | E_slab (eV) | Adsorption energy (eV) | Its bonds (Å) | Closest contacts (Å) | Height (Å) | Face's largest move (Å) | Counts |
| --- | --- | --- | --- | --- | --- | --- | --- | --- | --- |
| whole | whole | −283.1326 | −266.9999 | −0.093 | O–C 1.13 | C–Sn 4.80, O–Sn 5.55 | 5.10 | 0.11 | no: it left the face |
| whole | whole | −283.1059 | −266.9999 | −0.067 | O–C 1.13 | C–Pb 3.59, O–Sn 4.26 | 2.99 | 0.06 | yes |
| whole | whole | −283.0745 | −266.9999 | −0.035 | O–C 1.13 | C–Pb 3.61, O–Sn 4.19 | 3.19 | 0.06 | yes |
| whole | whole | −283.0728 | −266.9999 | −0.033 | O–C 1.13 | C–Sn 3.77, O–Sn 4.29 | 3.57 | 0.06 | yes |
| whole | whole | −283.0672 | −266.9999 | −0.028 | O–C 1.13 | C–Sn 3.76, O–Sn 4.08 | 3.25 | 0.08 | yes |
| whole | whole | −283.0659 | −266.9999 | −0.027 | O–C 1.13 | C–Sn 3.88, O–Pb 4.10 | 3.05 | 0.06 | yes |
| whole | whole | −283.0643 | −266.9999 | −0.025 | O–C 1.13 | C–Sn 3.67, O–Sn 4.31 | 3.26 | 0.08 | yes |
| whole | whole | −283.0637 | −266.9999 | −0.024 | O–C 1.13 | C–Sn 3.73, O–Pb 4.15 | 3.10 | 0.06 | yes |
| whole | whole | −283.0551 | −266.9999 | −0.016 | O–C 1.13 | C–Pb 3.40, O–Sn 4.00 | 3.01 | 0.08 | yes |
| whole | whole | −283.0542 | −266.9999 | −0.015 | O–C 1.13 | C–Pb 3.72, O–Pb 4.04 | 3.11 | 0.06 | yes |
| whole | whole | −283.0520 | −266.9999 | −0.013 | O–C 1.13 | C–Pb 3.93, O–Pb 4.22 | 4.00 | 0.05 | yes |
| whole | whole | −283.0514 | −266.9999 | −0.012 | O–C 1.13 | C–Sn 3.83, O–Sn 4.10 | 3.54 | 0.07 | yes |
| whole | whole | −283.0297 | −266.9999 | 0.010 | O–C 1.13 | C–Pb 3.69, O–Pb 4.09 | 3.64 | 0.05 | yes |
| whole | whole | −283.0262 | −266.9999 | 0.013 | O–C 1.13 | C–Sn 3.70, O–Sn 4.06 | 3.33 | 0.06 | yes |

### NH₃

| Started | Ended | Energy (eV) | E_slab (eV) | Adsorption energy (eV) | Its bonds (Å) | Closest contacts (Å) | Height (Å) | Face's largest move (Å) | Counts |
| --- | --- | --- | --- | --- | --- | --- | --- | --- | --- |
| whole | whole | −287.9536 | −266.9999 | −0.177 | N–H 1.01, N–H 1.01, N–H 1.01 | N–Pb 2.99, H–Sn 3.12 | 2.35 | 0.28 | yes |
| whole | whole | −287.9115 | −266.9999 | −0.135 | N–H 1.01, N–H 1.01, N–H 1.01 | N–Pb 3.07, H–Pb 3.43 | 2.63 | 0.20 | yes |
| whole | whole | −287.9090 | −266.9999 | −0.132 | N–H 1.01, N–H 1.01, N–H 1.01 | N–Pb 3.14, H–Sn 3.50 | 2.65 | 0.14 | yes |
| whole | whole | −287.8211 | −266.9999 | −0.044 | N–H 1.01, N–H 1.01, N–H 1.01 | H–Sn 3.36, N–Sn 3.41 | 2.87 | 0.14 | yes |
| whole | whole | −287.8178 | −266.9999 | −0.041 | N–H 1.01, N–H 1.01, N–H 1.01 | N–Sn 3.34, H–Sn 3.38 | 3.02 | 0.10 | yes |
| whole | whole | −287.8105 | −266.9999 | −0.034 | N–H 1.01, N–H 1.01, N–H 1.01 | H–Pb 3.22, N–Sn 3.56 | 2.69 | 0.07 | yes |
| whole | whole | −287.8032 | −266.9999 | −0.026 | N–H 1.01, N–H 1.01, N–H 1.01 | N–Sn 2.99, H–Sn 3.34 | 2.76 | 0.10 | yes |
| whole | whole | −287.7985 | −266.9999 | −0.022 | N–H 1.01, N–H 1.01, N–H 1.01 | N–Sn 3.48, H–Sn 3.58 | 3.00 | 0.08 | yes |
| whole | whole | −287.7830 | −266.9999 | −0.006 | N–H 1.01, N–H 1.01, N–H 1.01 | H–Sn 3.45, N–Pb 3.91 | 2.91 | 0.08 | yes |
| whole | whole | −287.7815 | −266.9999 | −0.005 | N–H 1.01, N–H 1.01, N–H 1.01 | H–Sn 3.17, N–Sn 4.07 | 3.55 | 0.09 | yes |
| whole | whole | −287.7747 | −266.9999 | 0.002 | N–H 1.01, N–H 1.01, N–H 1.01 | H–Sn 3.69, N–Sn 4.04 | 4.03 | 0.09 | yes |
| whole | whole | −287.7714 | −266.9999 | 0.005 | N–H 1.01, N–H 1.01, N–H 1.01 | H–Sn 3.35, N–Pb 3.80 | 2.91 | 0.07 | yes |
| whole | whole | −287.7636 | −266.9999 | 0.013 | N–H 1.01, N–H 1.01, N–H 1.01 | H–Pb 3.37, N–Pb 4.02 | 3.58 | 0.04 | yes |
| whole | whole | −287.7617 | −266.9999 | 0.015 | N–H 1.01, N–H 1.01, N–H 1.01 | H–Pb 3.48, N–Pb 3.82 | 3.45 | 0.06 | yes |

For the most strongly bound try, CO₂, E = −291.9704 − (−266.9999) − (−24.7570) = −0.214 eV. The whole search took 4 minutes on a machine with 60 CPU cores.

## The check in DFT

These lowest tries are run as they are in r²SCAN+rVV10, with a dipole correction, a 600 eV cutoff and a 6×5×1 mesh. Forces remain, since DFT relaxes nothing here and the held atoms never moved. For the clean slab VASP printed:

```
       N       E                     dE             d eps       ncg     rms          rms(c)
DAV:   1    -0.873819329389E+03   -0.87382E+03   -0.10085E+01 14790   0.259E+01    0.239E+00
DAV:   2    -0.873951533316E+03   -0.13220E+00   -0.15218E+00 16950   0.141E+01    0.148E+00
DAV:   3    -0.874012385808E+03   -0.60852E-01   -0.45328E-01 17190   0.101E+01    0.825E-01
DAV:   4    -0.874024464157E+03   -0.12078E-01   -0.13817E-01 17160   0.654E+00    0.629E-01
DAV:   5    -0.874028565698E+03   -0.41015E-02   -0.38012E-02 17205   0.352E+00    0.519E-01
DAV:   6    -0.874027906733E+03    0.65897E-03   -0.30983E-02 17280   0.248E+00    0.181E-01
DAV:   7    -0.874028026543E+03   -0.11981E-03   -0.10987E-02 17040   0.961E-01    0.970E-02
DAV:   8    -0.874027982290E+03    0.44253E-04   -0.24093E-03 15675   0.429E-01    0.739E-02
DAV:   9    -0.874027419194E+03    0.56310E-03   -0.79283E-04 13140   0.397E-01    0.325E-02
DAV:  10    -0.874027611809E+03   -0.19261E-03   -0.66704E-05  6810   0.179E-01    0.122E-02
DAV:  11    -0.874027606479E+03    0.53302E-05   -0.79346E-05  7245   0.126E-01
   1 F= -.87402761E+03 E0= -.87401497E+03  d E =-.252723E-01

  FREE ENERGIE OF THE ION-ELECTRON SYSTEM (eV)
  ---------------------------------------------------
  free  energy   TOTEN  =      -874.02760648 eV

  energy  without entropy=     -874.00233421  energy(sigma->0) =     -874.01497035

 dipolmoment           0.000000      0.000000      0.360960 electrons x Angstroem
```

With CO₂:

```
       N       E                     dE             d eps       ncg     rms          rms(c)
DAV:   1    -0.899205805258E+03   -0.89921E+03   -0.10481E+01 15555   0.254E+01    0.241E+00
DAV:   2    -0.899339752667E+03   -0.13395E+00   -0.15383E+00 17835   0.151E+01    0.150E+00
DAV:   3    -0.899406794590E+03   -0.67042E-01   -0.47565E-01 18195   0.119E+01    0.840E-01
DAV:   4    -0.899412141355E+03   -0.53468E-02   -0.18817E-01 18120   0.775E+00    0.610E-01
DAV:   5    -0.899416395925E+03   -0.42546E-02   -0.53582E-02 18150   0.337E+00    0.508E-01
DAV:   6    -0.899417600814E+03   -0.12049E-02   -0.33560E-02 18165   0.163E+00    0.205E-01
DAV:   7    -0.899417248624E+03    0.35219E-03   -0.95137E-03 16935   0.738E-01    0.875E-02
DAV:   8    -0.899416919674E+03    0.32895E-03   -0.20922E-03 17295   0.650E-01    0.493E-02
DAV:   9    -0.899416885595E+03    0.34079E-04   -0.34134E-04 12630   0.291E-01
   1 F= -.89941689E+03 E0= -.89940408E+03  d E =-.256162E-01

  FREE ENERGIE OF THE ION-ELECTRON SYSTEM (eV)
  ---------------------------------------------------
  free  energy   TOTEN  =      -899.41688560 eV

  energy  without entropy=     -899.39126939  energy(sigma->0) =     -899.40407749

 dipolmoment           0.000000      0.000000      0.364175 electrons x Angstroem

 POSITION                                       TOTAL-FORCE (eV/Angst)
 -----------------------------------------------------------------------------------
      5.77178      5.01376      8.64913        -0.109568     -0.083600      0.199786
      1.90964      0.07528      9.63950        -0.082165     -0.012797      0.329924
      1.35312      4.63950     10.21257         0.228164     -0.073163      0.116033
      6.11668      0.31267     10.55740        -0.321664      0.619368      0.167199
      4.33454      3.44848     21.87805        -0.029320     -0.071607     -0.163657
      7.06647      8.29004      7.49408        -0.100548     -0.033491     -0.137924
      4.93306      1.07522      7.62856         0.048118     -0.138325     -0.090907
      6.24172      5.67826      7.66364         0.025444      0.190221     -0.071093
      2.15778      0.73618      8.58437        -0.002702     -0.012699     -0.140963
      5.93202      3.72821      8.70957        -0.030899      0.033524     -0.162013
      1.80506      7.83633      9.55050         0.064298      0.081874     -0.240740
      5.07305      5.59366      9.56933         0.030118     -0.056256     -0.379301
      0.56193      5.45271      9.63523        -0.074875      0.069452     -0.144952
      6.66116      1.23239      9.78377         0.085834      0.016478     -0.169627
      5.94886      8.21529     10.02714        -0.063724      0.019947     -0.195846
      1.18767      3.35852     10.11563        -0.060810      0.053430     -0.156617
      3.99711      2.41664     10.20225         0.025655     -0.001826     -0.309499
      1.86358      0.56718     10.82410         0.011165     -0.166438     -0.383368
      2.31177      5.06719     10.96305        -0.006126     -0.067225     -0.191721
      5.87954      0.62423     11.75395         0.210444     -0.425192     -0.651464
      3.79129      7.43420     11.88055         0.033640     -0.124446     -0.240605
      3.99856      4.51769     21.56846         0.046679      0.041038      0.059573
      4.66470      2.37650     22.17710        -0.001246      0.046347      0.076695
      7.01048      1.37232      7.50700        -0.010708      0.056222      0.237863
      4.99509      7.97218      7.80955         0.103730      0.028929      0.260083
      0.86882      6.65389      7.69227         0.016253     -0.042664      0.200265
      3.51409      2.50506      8.14238         0.017287      0.038235      0.229176
      5.89654      3.06129     10.83480         0.064597      0.074754      0.341565
      5.59419      6.57530     11.49562        -0.074706     -0.189432      0.557562
      2.51846      2.49191     11.64689         0.001593      0.043216      0.426836
      1.80238      7.09850     11.70403        -0.050234      0.010280      0.401709
      0.61249      4.34556     14.34188        -0.092381      0.027957     -0.039167
      4.35784      5.03723     14.35514        -0.034466     -0.018168     -0.019584
      5.75724      2.54424     15.39490         0.122702      0.023959      0.088104
      6.22594      7.11619     15.47503        -0.163498      0.146290     -0.073542
      2.09154      6.78907     15.55648         0.137178     -0.176635     -0.036587
      2.49860      2.37624     15.65357        -0.066587     -0.089122      0.058813
      4.23300      9.03175     17.15761         0.049010     -0.068809      0.023357
      0.31689      4.54758     17.35530         0.086657     -0.066851     -0.076377
      4.32631      4.66500     17.38848        -0.061214     -0.006890     -0.097065
      0.70552      0.44366     17.39866        -0.169891      0.099671     -0.050714
      5.80836      2.10030     18.43070         0.055305     -0.076694      0.114120
      2.34909      2.72384     18.68946         0.004328      0.045894     -0.017793
      4.05870      8.97623     13.84177         0.060407      0.026252      0.305856
      0.30535      0.32292     14.23473         0.128853      0.084545      0.057795
      6.22536      6.95103     18.57776        -0.080999      0.046932     -0.008022
      2.31392      6.99221     18.64350         0.030871      0.077514     -0.003169
 -----------------------------------------------------------------------------------
    total drift:                               -0.005124     -0.005892      0.002575
```

For CO₂ alone:

```
  FREE ENERGIE OF THE ION-ELECTRON SYSTEM (eV)
  ---------------------------------------------------
  free  energy   TOTEN  =       -25.19075556 eV

  energy  without entropy=      -25.19075556  energy(sigma->0) =      -25.19075556
```

So E = −899.4041 − (−874.0150) − (−25.1908) = −0.198 eV, against PET-MAD's −0.214. The largest force on the molecule's atoms is 0.18 eV/Å.

With H₂O:

```
       N       E                     dE             d eps       ncg     rms          rms(c)
DAV:   1    -0.889235870796E+03   -0.88924E+03   -0.10008E+01 15855   0.248E+01    0.239E+00
DAV:   2    -0.889367146760E+03   -0.13128E+00   -0.14510E+00 18135   0.132E+01    0.147E+00
DAV:   3    -0.889432270895E+03   -0.65124E-01   -0.43268E-01 18240   0.101E+01    0.813E-01
DAV:   4    -0.889441307860E+03   -0.90370E-02   -0.15175E-01 18120   0.668E+00    0.597E-01
DAV:   5    -0.889445303246E+03   -0.39954E-02   -0.44736E-02 18165   0.362E+00    0.463E-01
DAV:   6    -0.889445591078E+03   -0.28783E-03   -0.31875E-02 18240   0.208E+00    0.171E-01
DAV:   7    -0.889445542466E+03    0.48612E-04   -0.99329E-03 17955   0.857E-01    0.945E-02
DAV:   8    -0.889445343360E+03    0.19911E-03   -0.20394E-03 16980   0.372E-01    0.659E-02
DAV:   9    -0.889444876909E+03    0.46645E-03   -0.63968E-04 14295   0.333E-01    0.257E-02
DAV:  10    -0.889444971068E+03   -0.94159E-04   -0.46137E-05  7440   0.168E-01    0.853E-03
DAV:  11    -0.889444996223E+03   -0.25155E-04   -0.35448E-05  7500   0.903E-02
   1 F= -.88944500E+03 E0= -.88943143E+03  d E =-.271242E-01

  FREE ENERGIE OF THE ION-ELECTRON SYSTEM (eV)
  ---------------------------------------------------
  free  energy   TOTEN  =      -889.44499622 eV

  energy  without entropy=     -889.41787206  energy(sigma->0) =     -889.43143414

 dipolmoment           0.000000      0.000000      0.380401 electrons x Angstroem

 POSITION                                       TOTAL-FORCE (eV/Angst)
 -----------------------------------------------------------------------------------
      6.45629      4.15261     20.50752         0.004825     -0.043468     -0.001444
      0.20943      4.88642     21.03098         0.017670     -0.034234     -0.006255
      5.77178      5.01376      8.64913        -0.116418     -0.074389      0.202431
      1.90964      0.07528      9.63950        -0.082642     -0.013662      0.332257
      1.35312      4.63950     10.21257         0.227816     -0.067987      0.117374
      6.11668      0.31267     10.55740        -0.323621      0.615895      0.169533
      7.06647      8.29004      7.49408        -0.099727     -0.032507     -0.140981
      4.93306      1.07522      7.62856         0.046963     -0.137185     -0.093669
      6.24172      5.67826      7.66364         0.027689      0.190167     -0.077836
      2.15778      0.73618      8.58437        -0.000974     -0.007588     -0.149951
      5.93202      3.72821      8.70957        -0.028263      0.020440     -0.156826
      1.80506      7.83633      9.55050         0.064189      0.077626     -0.246075
      5.07305      5.59366      9.56933         0.026981     -0.060420     -0.387316
      0.56193      5.45271      9.63523        -0.077902      0.070296     -0.145617
      6.66116      1.23239      9.78377         0.087212      0.024134     -0.169594
      5.94886      8.21529     10.02714        -0.063659      0.014142     -0.194532
      1.18767      3.35852     10.11563        -0.063204      0.044399     -0.154234
      3.99711      2.41664     10.20225         0.028652     -0.001068     -0.306050
      1.86358      0.56718     10.82410         0.013546     -0.157603     -0.377585
      2.31177      5.06719     10.96305        -0.001947     -0.063878     -0.187525
      5.87954      0.62423     11.75395         0.201390     -0.420925     -0.640863
      3.79129      7.43420     11.88055         0.032755     -0.113166     -0.228115
      6.73717      4.99309     20.89792        -0.031682      0.027370      0.012020
      7.01048      1.37232      7.50700        -0.011185      0.054183      0.237232
      4.99509      7.97218      7.80955         0.102858      0.028563      0.259082
      0.86882      6.65389      7.69227         0.016969     -0.040390      0.197901
      3.51409      2.50506      8.14238         0.018690      0.034683      0.228685
      5.89654      3.06129     10.83480         0.062857      0.071969      0.335848
      5.59419      6.57530     11.49562        -0.071956     -0.185007      0.573433
      2.51846      2.49191     11.64689         0.004667      0.033995      0.432781
      1.80238      7.09850     11.70403        -0.056068      0.016908      0.402492
      0.61249      4.34556     14.34188        -0.096777      0.014679     -0.052108
      4.35784      5.03723     14.35514        -0.032304      0.053761      0.028941
      5.72861      2.53548     15.38107         0.151881      0.066749      0.106372
      6.16190      7.16278     15.51534        -0.141252      0.173789     -0.043410
      2.07125      6.78168     15.54573         0.139300     -0.164177     -0.065617
      2.48433      2.35667     15.65633        -0.071717     -0.066637      0.074002
      4.08766      0.01170     17.19726         0.060622     -0.107615     -0.026572
      0.31457      4.61974     17.32795         0.082787     -0.048375     -0.091365
      4.33324      4.68312     17.39450        -0.071653      0.008835     -0.095329
      0.67373      0.46768     17.38313        -0.151334      0.131687     -0.012145
      5.81775      2.12878     18.41303         0.044544     -0.106052      0.134337
      2.30908      2.77821     18.67326        -0.009699      0.043762      0.013644
      4.05870      8.97623     13.84177         0.054849      0.020762      0.265842
      0.30535      0.32292     14.23473         0.106758      0.039224      0.021540
      6.20799      6.92012     18.70745        -0.069035      0.012624     -0.112256
      2.26433      7.04339     18.62506         0.046549      0.055690      0.017521
 -----------------------------------------------------------------------------------
    total drift:                               -0.003242      0.003813     -0.023134
```

For H₂O alone:

```
  FREE ENERGIE OF THE ION-ELECTRON SYSTEM (eV)
  ---------------------------------------------------
  free  energy   TOTEN  =       -15.06444121 eV

  energy  without entropy=      -15.06444121  energy(sigma->0) =      -15.06444121
```

So E = −889.4314 − (−874.0150) − (−15.0644) = −0.352 eV, against PET-MAD's −0.177. The largest force on the molecule's atoms is 0.04 eV/Å.

With NH₃:

```
       N       E                     dE             d eps       ncg     rms          rms(c)
DAV:   1    -0.894324135902E+03   -0.89432E+03   -0.99774E+00 16440   0.267E+01    0.241E+00
DAV:   2    -0.894464795298E+03   -0.14066E+00   -0.16829E+00 17490   0.205E+01    0.148E+00
DAV:   3    -0.894517233942E+03   -0.52439E-01   -0.57335E-01 17880   0.169E+01    0.960E-01
DAV:   4    -0.894518855668E+03   -0.16217E-02   -0.27118E-01 18150   0.913E+00    0.599E-01
DAV:   5    -0.894528881705E+03   -0.10026E-01   -0.93319E-02 17940   0.273E+00    0.513E-01
DAV:   6    -0.894531762324E+03   -0.28806E-02   -0.30671E-02 17910   0.120E+00    0.267E-01
DAV:   7    -0.894530626264E+03    0.11361E-02   -0.98385E-03 17505   0.891E-01    0.863E-02
DAV:   8    -0.894530614596E+03    0.11668E-04   -0.20977E-03 16575   0.451E-01    0.437E-02
DAV:   9    -0.894530571335E+03    0.43260E-04   -0.34406E-04 12075   0.176E-01
   1 F= -.89453057E+03 E0= -.89451732E+03  d E =-.264955E-01

  FREE ENERGIE OF THE ION-ELECTRON SYSTEM (eV)
  ---------------------------------------------------
  free  energy   TOTEN  =      -894.53057134 eV

  energy  without entropy=     -894.50407587  energy(sigma->0) =     -894.51732360

 dipolmoment           0.000000      0.000000      0.084622 electrons x Angstroem

 POSITION                                       TOTAL-FORCE (eV/Angst)
 -----------------------------------------------------------------------------------
      3.30893      0.64205     20.78962         0.005062      0.055711     -0.009664
      3.48858      8.54606     21.97278        -0.026368      0.013466      0.084133
      4.68076      8.60192     20.85670         0.050044      0.039287     -0.007893
      5.77178      5.01376      8.64913        -0.109316     -0.079729      0.199541
      1.90964      0.07528      9.63950        -0.083815     -0.026623      0.323949
      1.35312      4.63950     10.21257         0.232299     -0.055763      0.119940
      6.11668      0.31267     10.55740        -0.317398      0.608405      0.150628
      3.68213      8.71170     20.99309        -0.045245     -0.087294     -0.036111
      7.06647      8.29004      7.49408        -0.101180     -0.032205     -0.137706
      4.93306      1.07522      7.62856         0.048340     -0.137410     -0.089843
      6.24172      5.67826      7.66364         0.025053      0.189391     -0.068996
      2.15778      0.73618      8.58437        -0.001914     -0.007713     -0.141073
      5.93202      3.72821      8.70957        -0.031181      0.030480     -0.160562
      1.80506      7.83633      9.55050         0.068583      0.092193     -0.253526
      5.07305      5.59366      9.56933         0.031254     -0.057269     -0.379547
      0.56193      5.45271      9.63523        -0.072041      0.061177     -0.146359
      6.66116      1.23239      9.78377         0.082575      0.013489     -0.163619
      5.94886      8.21529     10.02714        -0.063018      0.028595     -0.193795
      1.18767      3.35852     10.11563        -0.055361      0.040700     -0.144334
      3.99711      2.41664     10.20225         0.023213      0.000812     -0.305422
      1.86358      0.56718     10.82410         0.012904     -0.155137     -0.376639
      2.31177      5.06719     10.96305        -0.006104     -0.082779     -0.196525
      5.87954      0.62423     11.75395         0.211046     -0.421700     -0.633464
      3.79129      7.43420     11.88055         0.035628     -0.123219     -0.252691
      7.01048      1.37232      7.50700        -0.013786      0.050761      0.241299
      4.99509      7.97218      7.80955         0.109172      0.030679      0.261792
      0.86882      6.65389      7.69227         0.013659     -0.038951      0.207807
      3.51409      2.50506      8.14238         0.019064      0.034828      0.229229
      5.89654      3.06129     10.83480         0.064595      0.077903      0.337093
      5.59419      6.57530     11.49562        -0.079209     -0.191179      0.560407
      2.51846      2.49191     11.64689         0.003655      0.043175      0.410184
      1.80238      7.09850     11.70403        -0.067076      0.003630      0.424712
      0.61249      4.34556     14.34188        -0.046710      0.046051     -0.062840
      4.35784      5.03723     14.35514        -0.035242     -0.037625     -0.073279
      5.77054      2.55315     15.37026         0.108928      0.042486      0.094986
      6.23555      7.11701     15.45793        -0.154112      0.132861     -0.087384
      2.11599      6.77350     15.60413         0.105032     -0.165269      0.008416
      2.50606      2.35826     15.63370        -0.051872     -0.084833      0.049539
      4.12280      0.00460     17.15231         0.032506     -0.100999     -0.012736
      0.42939      4.59637     17.35376         0.096373     -0.034834     -0.081730
      4.33513      4.68132     17.37938        -0.071901      0.061172     -0.100558
      0.73178      0.41577     17.39296        -0.143127      0.099673     -0.010824
      5.86180      2.13232     18.37987         0.043987     -0.089390      0.158090
      2.41603      2.72351     18.65017        -0.035264      0.046778      0.035309
      4.05870      8.97623     13.84177         0.081573     -0.009068      0.331616
      0.30535      0.32292     14.23473         0.149166      0.055067      0.033658
      6.26178      6.92381     18.54349        -0.052674      0.029686     -0.012921
      2.43101      7.10865     18.80742         0.010202      0.090529     -0.122288
 -----------------------------------------------------------------------------------
    total drift:                               -0.008737      0.001840     -0.012657
```

For NH₃ alone:

```
  FREE ENERGIE OF THE ION-ELECTRON SYSTEM (eV)
  ---------------------------------------------------
  free  energy   TOTEN  =       -20.19720939 eV

  energy  without entropy=      -20.19720939  energy(sigma->0) =      -20.19720939
```

So E = −894.5173 − (−874.0150) − (−20.1972) = −0.305 eV, against PET-MAD's −0.177. The largest force on the molecule's atoms is 0.10 eV/Å.

## Result

| Molecule | PET-MAD (eV) | DFT at that geometry, where checked (eV) | Closest contacts (Å) |
| --- | --- | --- | --- |
| CO₂ | −0.21 | −0.20 | O–Sn 3.77, C–Sn 3.83 |
| H₂O | −0.18 | −0.35 | O–Pb 2.97, H–Sn 2.98 |
| NH₃ | −0.18 | −0.31 | N–Pb 2.99, H–Sn 3.12 |
| CO | −0.07 |  | C–Pb 3.59, O–Sn 4.26 |
| H₂O, split | 0.71 |  | H–Sn 1.74, O–Sn 2.19 |

DFT differs from PET-MAD by +0.02, −0.17 and −0.13 eV. The largest in size, 0.17 eV, is taken as PET-MAD's error bar for the molecules that were checked.

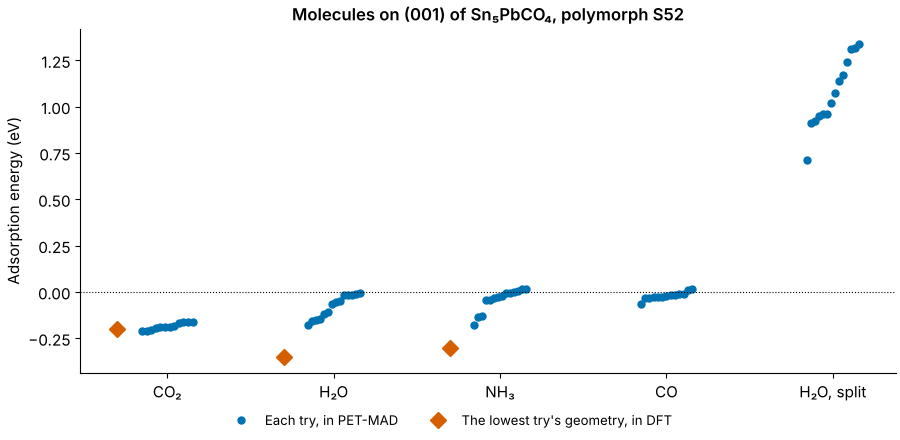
The adsorption energy at the end of each try that counts. Below zero the molecule is bound.

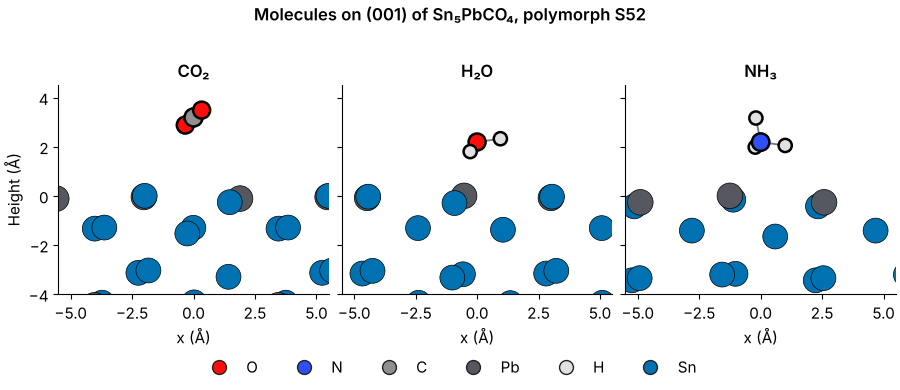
The geometries of the most strongly bound molecules in PET-MAD, seen along y, with a slice of the slab 7.2 Å deep. The molecule's atoms have heavy outlines and are drawn in front, and heights are from the face's outermost atom, which can lie outside the slice.

## Limits

These are static energies at 0 K for one molecule in each cell, with no zero-point energy or entropy. No barrier to splitting was calculated, and a search from random starts can miss the lowest site. Molecules with a spin, such as O₂, were left out, as PET-MAD has none. CO₂ was only started straight, and its lowest try stayed nearly so. Bent and bonded to the face, it might bind far more strongly. Under H₂O, split, an atom of the face moves 1.2 Å. Spin–orbit coupling is left out, though it is strong in Pb.
